# Absorption with the atoms in motion: NaB4SbF16, polymorph S81

The nominal charges in NaB4SbF16 are Na +1, B +3, Sb +3 and F -1.

## Absorption with the atoms in motion, of NaB4SbF16 in polymorph S81

Structure: S81 (P-1), 44 atoms

Displacing a supercell's atoms lets light drive transitions that the static crystal forbids, by momentum or by symmetry, and it shifts and smears the allowed ones. So the independent-particle spectrum of the main supercell of 132 atoms, from the calculation of the gap against temperature, is compared at rest and as displaced for 300 K. Each is VASP's, in r²SCAN+rVV10 at the held density, on a 3×2×2 mesh of 6 distinct wave vectors, with Gaussians of 0.1 eV. It is used up to 10.46 eV, within which the empty bands cover every transition. The density comes from one wave vector and the mesh need not have the crystal's symmetry, so directions that should be alike can differ a little.

### At rest

The least gap on the mesh is 6.4643 eV. VASP printed these diagonal components:

```
  frequency dependent IMAGINARY DIELECTRIC FUNCTION (independent particle, no local field effects) density-density
     E(ev)      X         Y         Z
    4.500000    0.000000    0.000000    0.000000
    4.600000    0.000000    0.000000    0.000000
    4.700000    0.000000    0.000000    0.000000
    4.800000    0.000000    0.000000    0.000000
    4.900000    0.000000    0.000000    0.000000
    5.000000    0.000000    0.000000    0.000000
    5.100000    0.000000    0.000000    0.000000
    5.200000    0.000000    0.000000    0.000000
    5.300000    0.000000    0.000000    0.000000
    5.400000    0.000000    0.000000    0.000000
    5.500000    0.000000    0.000000    0.000000
    5.600000    0.000000    0.000000    0.000000
    5.700000    0.000000    0.000000    0.000000
    5.800000    0.000000    0.000000    0.000000
    5.900000    0.000000    0.000000    0.000000
    6.000000    0.000000    0.000000    0.000000
    6.100000    0.000000    0.000000    0.000000
    6.200000    0.000026    0.000001    0.000370
    6.300000    0.004452    0.000200    0.060166
    6.400000    0.116632    0.005788    1.467234
    6.500000    0.518448    0.031997    5.967699
    6.600000    0.573172    0.057197    6.430771
    6.700000    0.251151    0.042786    3.423686
    6.800000    0.039082    0.010303    0.641195
    6.900000    0.128004    0.041769    0.101484
    7.000000    2.078241    0.576502    0.266918
    7.100000    7.998385    1.938936    0.737322
    7.200000    6.699347    1.445823    0.653342
    7.300000    1.135031    0.274863    0.187300
    7.400000    0.131720    0.112303    0.137973
    7.500000    0.248838    0.223135    0.230024
    7.600000    0.412563    0.294309    0.308136
    7.700000    0.472603    0.258360    0.421617
    7.800000    0.481169    0.300235    0.458139
    7.900000    0.470263    0.664199    0.410645
    8.000000    1.105086    3.538182    0.508883
    8.100000    1.867412    6.700984    0.645715
    8.200000    1.315267    3.266683    0.643365
    8.300000    0.917862    1.134911    0.682324
    8.400000    0.734842    0.912618    0.692300
    8.500000    0.559876    0.737581    0.670546
    8.600000    0.478440    0.589029    0.740680
    8.700000    0.467052    0.459561    0.944321
    8.800000    0.584822    0.453502    1.054308
    8.900000    0.671698    0.564651    1.055793
    9.000000    0.764948    0.702962    1.042032
    9.100000    0.943029    0.815757    0.850085
    9.200000    0.846795    0.761216    0.685470
    9.300000    0.837689    0.756705    0.873793
    9.400000    0.963852    0.816376    1.142975
    9.500000    0.836265    0.698670    1.065018
    9.600000    0.674986    0.539565    0.833254
    9.700000    0.516036    0.446788    0.577748
    9.800000    0.425287    0.386230    0.521946
    9.900000    0.369118    0.338730    0.514509
   10.000000    0.403779    0.399852    0.454132
   10.100000    0.404098    0.406566    0.342375
   10.200000    0.363930    0.404845    0.211096
   10.300000    0.374324    0.484749    0.142928
   10.400000    0.399336    0.702584    0.120269
```

### At 300 K, pattern 1, forward

The least gap on the mesh is 5.0622 eV. VASP printed these diagonal components:

```
  frequency dependent IMAGINARY DIELECTRIC FUNCTION (independent particle, no local field effects) density-density
     E(ev)      X         Y         Z
    4.500000    0.000000    0.000000    0.000000
    4.600000    0.000000    0.000000    0.000000
    4.700000    0.000000    0.000000    0.000000
    4.800000    0.000000    0.000000    0.000001
    4.900000    0.000032    0.000011    0.000084
    5.000000    0.000481    0.000240    0.001895
    5.100000    0.002353    0.001733    0.013687
    5.200000    0.002911    0.002807    0.018921
    5.300000    0.001019    0.001149    0.004388
    5.400000    0.002028    0.000551    0.003810
    5.500000    0.005321    0.002706    0.018646
    5.600000    0.007030    0.003800    0.023704
    5.700000    0.005409    0.002416    0.017134
    5.800000    0.012464    0.004596    0.080626
    5.900000    0.038081    0.010757    0.465057
    6.000000    0.100500    0.024276    1.462408
    6.100000    0.172940    0.041283    2.749728
    6.200000    0.173077    0.052128    2.245099
    6.300000    0.343898    0.064114    1.351402
    6.400000    0.905177    0.065890    2.268790
    6.500000    0.838074    0.093907    2.467562
    6.600000    0.720437    0.151566    1.164207
    6.700000    0.941628    0.255412    0.810512
    6.800000    1.052894    0.326574    0.679728
    6.900000    1.694739    0.344605    0.472422
    7.000000    2.793143    0.436733    0.480742
    7.100000    1.796438    0.391850    0.365087
    7.200000    1.963617    0.457639    0.543031
    7.300000    2.436159    0.632087    0.792339
    7.400000    1.987570    0.596659    0.687250
    7.500000    2.350645    0.663951    0.512917
    7.600000    1.576458    1.040929    0.424244
    7.700000    0.858585    1.863589    0.458855
    7.800000    0.794415    2.378910    0.508467
    7.900000    0.826623    3.183868    0.607665
    8.000000    0.871475    3.839791    0.660752
    8.100000    0.762113    2.926367    0.632241
    8.200000    0.664293    1.875009    0.653562
    8.300000    0.583678    0.815965    0.573837
    8.400000    0.556880    0.588546    0.563183
    8.500000    0.512636    0.581001    0.646745
    8.600000    0.587542    0.593581    0.801028
    8.700000    0.734704    0.623307    0.842127
    8.800000    0.754997    0.651082    0.826641
    8.900000    0.728181    0.645501    0.793040
    9.000000    0.726275    0.694693    0.742948
    9.100000    0.768000    0.759392    0.751643
    9.200000    0.785178    0.723466    0.762366
    9.300000    0.684990    0.699369    0.760124
    9.400000    0.662942    0.762293    0.812062
    9.500000    0.752652    0.747547    0.842985
    9.600000    0.704805    0.618968    0.766631
    9.700000    0.595646    0.535725    0.673674
    9.800000    0.522239    0.514426    0.579553
    9.900000    0.463151    0.477370    0.513282
   10.000000    0.492799    0.481553    0.537744
   10.100000    0.586788    0.463996    0.558394
   10.200000    0.651471    0.432551    0.532290
   10.300000    0.615489    0.456745    0.567441
   10.400000    0.571486    0.454128    0.625843
```

### At 300 K, pattern 1, reversed

The least gap on the mesh is 5.2592 eV. VASP printed these diagonal components:

```
  frequency dependent IMAGINARY DIELECTRIC FUNCTION (independent particle, no local field effects) density-density
     E(ev)      X         Y         Z
    4.500000    0.000000    0.000000    0.000000
    4.600000    0.000000    0.000000    0.000000
    4.700000    0.000000    0.000000    0.000000
    4.800000    0.000000    0.000000    0.000000
    4.900000    0.000000    0.000000    0.000000
    5.000000    0.000000    0.000000    0.000000
    5.100000    0.000019    0.000011    0.000015
    5.200000    0.000179    0.000099    0.000145
    5.300000    0.000234    0.000131    0.000370
    5.400000    0.000267    0.000183    0.005310
    5.500000    0.001198    0.000937    0.021945
    5.600000    0.003322    0.002998    0.023688
    5.700000    0.005908    0.004519    0.016748
    5.800000    0.009588    0.005962    0.014402
    5.900000    0.031775    0.032175    0.120020
    6.000000    0.148452    0.188189    0.634692
    6.100000    0.235031    0.303091    0.939754
    6.200000    0.364754    0.181079    0.615348
    6.300000    1.265355    0.337870    1.226651
    6.400000    1.458096    0.407135    2.437502
    6.500000    1.090548    0.550551    2.065902
    6.600000    1.198120    0.706197    1.924992
    6.700000    1.507368    0.658915    3.345997
    6.800000    1.247013    0.525880    2.185113
    6.900000    1.131716    0.481621    1.860028
    7.000000    1.631376    0.728115    1.419252
    7.100000    3.375999    1.266904    1.163307
    7.200000    2.495071    0.854080    0.813126
    7.300000    0.684840    0.343800    0.525258
    7.400000    0.452561    0.313392    0.576623
    7.500000    0.539201    0.394690    0.604419
    7.600000    0.577857    0.430134    0.624257
    7.700000    0.646961    0.522722    0.575047
    7.800000    0.725922    1.030709    0.492929
    7.900000    1.117777    2.315949    0.498632
    8.000000    1.553869    3.115145    0.657066
    8.100000    1.612580    2.986167    0.845016
    8.200000    1.241766    2.077366    0.780323
    8.300000    0.911609    1.089216    0.732991
    8.400000    0.790676    0.670341    0.813894
    8.500000    0.814920    0.641710    0.846672
    8.600000    0.835040    0.677929    0.847669
    8.700000    0.764559    0.732317    0.823058
    8.800000    0.655146    0.727680    0.879351
    8.900000    0.695102    0.737381    0.853956
    9.000000    0.705440    0.724763    0.772665
    9.100000    0.651836    0.678659    0.720941
    9.200000    0.652997    0.644231    0.738887
    9.300000    0.688262    0.666995    0.752820
    9.400000    0.642123    0.665686    0.702709
    9.500000    0.575717    0.619295    0.619279
    9.600000    0.574837    0.532744    0.597164
    9.700000    0.582140    0.447815    0.549664
    9.800000    0.565760    0.433645    0.444835
    9.900000    0.541841    0.449647    0.413937
   10.000000    0.542542    0.405525    0.423255
   10.100000    0.548310    0.410305    0.461191
   10.200000    0.561734    0.438155    0.462355
   10.300000    0.582466    0.501850    0.478720
   10.400000    0.608193    0.546492    0.483092
```

### At 300 K, pattern 2, forward

The least gap on the mesh is 5.4985 eV. VASP printed these diagonal components:

```
  frequency dependent IMAGINARY DIELECTRIC FUNCTION (independent particle, no local field effects) density-density
     E(ev)      X         Y         Z
    4.500000    0.000000    0.000000    0.000000
    4.600000    0.000000    0.000000    0.000000
    4.700000    0.000000    0.000000    0.000000
    4.800000    0.000000    0.000000    0.000000
    4.900000    0.000000    0.000000    0.000000
    5.000000    0.000000    0.000000    0.000000
    5.100000    0.000000    0.000000    0.000000
    5.200000    0.000000    0.000000    0.000001
    5.300000    0.000017    0.000030    0.000231
    5.400000    0.000457    0.000654    0.004999
    5.500000    0.002649    0.002304    0.016104
    5.600000    0.003670    0.001882    0.010824
    5.700000    0.001090    0.000578    0.002964
    5.800000    0.000769    0.000474    0.003301
    5.900000    0.003577    0.004302    0.013311
    6.000000    0.022246    0.009966    0.077565
    6.100000    0.118406    0.008682    0.459050
    6.200000    0.468424    0.035858    1.319696
    6.300000    0.698445    0.167388    1.492489
    6.400000    0.512295    0.183706    2.293113
    6.500000    0.247700    0.085470    2.398286
    6.600000    0.253765    0.155552    1.627901
    6.700000    0.472537    0.414184    1.934646
    6.800000    0.886525    0.792936    2.521570
    6.900000    1.557671    0.869726    1.896940
    7.000000    1.708070    0.943894    0.911941
    7.100000    3.076706    0.873469    0.901147
    7.200000    4.459613    0.695725    1.017851
    7.300000    2.755190    0.527252    0.811677
    7.400000    0.796352    0.484054    0.544445
    7.500000    0.652642    0.494264    0.439030
    7.600000    1.035247    1.115947    0.399395
    7.700000    1.694512    2.773701    0.451584
    7.800000    1.523188    2.417849    0.527799
    7.900000    1.297268    2.367904    0.616428
    8.000000    1.031322    2.325858    0.677067
    8.100000    0.887334    1.327278    0.614920
    8.200000    0.735091    0.775585    0.567708
    8.300000    0.596252    0.814413    0.589102
    8.400000    0.547025    0.780262    0.636588
    8.500000    0.553763    0.764777    0.691962
    8.600000    0.600228    0.736220    0.659080
    8.700000    0.695635    0.702815    0.582328
    8.800000    0.785580    0.695489    0.651057
    8.900000    0.724508    0.649435    0.756501
    9.000000    0.616024    0.607191    0.818373
    9.100000    0.633635    0.594762    0.833498
    9.200000    0.655357    0.577537    0.809281
    9.300000    0.618907    0.521595    0.819294
    9.400000    0.601433    0.514777    0.807039
    9.500000    0.600319    0.491085    0.708993
    9.600000    0.630722    0.452486    0.699990
    9.700000    0.592570    0.467777    0.611806
    9.800000    0.589423    0.485784    0.506352
    9.900000    0.634848    0.523872    0.523327
   10.000000    0.668386    0.592301    0.570277
   10.100000    0.630143    0.633468    0.570463
   10.200000    0.531297    0.607403    0.535931
   10.300000    0.493691    0.561102    0.467344
   10.400000    0.552601    0.542739    0.455030
```

### At 300 K, pattern 2, reversed

The least gap on the mesh is 5.4989 eV. VASP printed these diagonal components:

```
  frequency dependent IMAGINARY DIELECTRIC FUNCTION (independent particle, no local field effects) density-density
     E(ev)      X         Y         Z
    4.500000    0.000000    0.000000    0.000000
    4.600000    0.000000    0.000000    0.000000
    4.700000    0.000000    0.000000    0.000000
    4.800000    0.000000    0.000000    0.000000
    4.900000    0.000000    0.000000    0.000000
    5.000000    0.000000    0.000000    0.000000
    5.100000    0.000000    0.000000    0.000000
    5.200000    0.000000    0.000000    0.000002
    5.300000    0.000015    0.000012    0.000271
    5.400000    0.000309    0.000247    0.005492
    5.500000    0.001390    0.000713    0.016058
    5.600000    0.004451    0.000665    0.012370
    5.700000    0.004674    0.000868    0.025716
    5.800000    0.004581    0.004582    0.487663
    5.900000    0.029477    0.015718    1.884149
    6.000000    0.121690    0.015673    2.035570
    6.100000    0.153901    0.026859    1.166884
    6.200000    0.193211    0.046866    0.966756
    6.300000    0.417434    0.133866    2.352342
    6.400000    0.430212    0.306712    2.491833
    6.500000    0.176532    0.227620    1.123971
    6.600000    0.224812    0.294393    1.065393
    6.700000    0.526281    0.451306    1.095458
    6.800000    1.623475    0.687169    1.028902
    6.900000    3.099892    0.812013    1.429951
    7.000000    3.005900    0.660223    1.088458
    7.100000    2.847670    0.930650    0.764369
    7.200000    1.841437    0.891773    0.478666
    7.300000    1.552497    0.724554    0.359846
    7.400000    1.592138    0.567819    0.321016
    7.500000    0.814789    0.632554    0.290939
    7.600000    1.039105    1.504699    0.310726
    7.700000    0.941875    1.849027    0.341388
    7.800000    0.902421    2.314105    0.398470
    7.900000    0.813363    1.423043    0.519386
    8.000000    0.782522    0.752027    0.602116
    8.100000    0.845733    1.020647    0.647107
    8.200000    1.002277    2.111399    0.707887
    8.300000    0.971852    2.979519    0.713380
    8.400000    0.746190    1.765565    0.659891
    8.500000    0.547198    0.704740    0.674843
    8.600000    0.493762    0.631895    0.729041
    8.700000    0.612327    0.728305    0.703344
    8.800000    0.806868    0.720514    0.669718
    8.900000    0.875255    0.668360    0.653542
    9.000000    0.779075    0.654538    0.645316
    9.100000    0.764793    0.670968    0.721818
    9.200000    0.773048    0.667930    0.851918
    9.300000    0.683064    0.641783    0.847479
    9.400000    0.649697    0.624348    0.770666
    9.500000    0.672836    0.628809    0.699083
    9.600000    0.686452    0.653415    0.671059
    9.700000    0.637121    0.594703    0.672482
    9.800000    0.588294    0.561254    0.671269
    9.900000    0.633696    0.613200    0.782531
   10.000000    0.610719    0.586424    0.700399
   10.100000    0.593513    0.549383    0.591876
   10.200000    0.572306    0.562268    0.516518
   10.300000    0.518483    0.579872    0.450434
   10.400000    0.457183    0.556606    0.438294
```

### The onset and the weight

VASP's data file has the same curves more finely. Averaged over the three directions, over steps of 0.02 eV, and over each pair of arrangements, they are:

```
E (eV), at rest, pattern 1, pattern 2
4.94 0.0000 0.0001 0.0000
4.96 0.0000 0.0002 0.0000
4.98 0.0000 0.0003 0.0000
5.00 0.0000 0.0004 0.0000
5.02 0.0000 0.0007 0.0000
5.04 0.0000 0.0011 0.0000
5.06 0.0000 0.0016 0.0000
5.08 0.0000 0.0023 0.0000
5.10 0.0000 0.0030 0.0000
5.12 0.0000 0.0036 0.0000
5.14 0.0000 0.0042 0.0000
5.16 0.0000 0.0045 0.0000
5.18 0.0000 0.0045 0.0000
5.20 0.0000 0.0042 0.0000
5.22 0.0000 0.0036 0.0000
5.24 0.0000 0.0029 0.0000
5.26 0.0000 0.0023 0.0000
5.28 0.0000 0.0017 0.0000
5.30 0.0000 0.0012 0.0001
5.32 0.0000 0.0010 0.0002
5.34 0.0000 0.0009 0.0004
5.36 0.0000 0.0010 0.0008
5.38 0.0000 0.0014 0.0013
5.40 0.0000 0.0020 0.0020
5.42 0.0000 0.0030 0.0030
5.44 0.0000 0.0041 0.0040
5.46 0.0000 0.0055 0.0050
5.48 0.0000 0.0070 0.0059
5.50 0.0000 0.0084 0.0065
5.52 0.0000 0.0096 0.0068
5.54 0.0000 0.0105 0.0068
5.56 0.0000 0.0109 0.0065
5.58 0.0000 0.0110 0.0061
5.60 0.0000 0.0107 0.0057
5.62 0.0000 0.0103 0.0052
5.64 0.0000 0.0098 0.0048
5.66 0.0000 0.0093 0.0045
5.68 0.0000 0.0089 0.0048
5.70 0.0000 0.0087 0.0061
5.72 0.0000 0.0090 0.0096
5.74 0.0000 0.0100 0.0171
5.76 0.0000 0.0121 0.0305
5.78 0.0000 0.0156 0.0523
5.80 0.0000 0.0215 0.0842
5.82 0.0000 0.0304 0.1265
5.84 0.0000 0.0432 0.1769
5.86 0.0000 0.0612 0.2308
5.88 0.0000 0.0853 0.2818
5.90 0.0000 0.1169 0.3243
5.92 0.0000 0.1573 0.3548
5.94 0.0000 0.2081 0.3730
5.96 0.0000 0.2704 0.3814
5.98 0.0000 0.3441 0.3831
6.00 0.0000 0.4267 0.3802
6.02 0.0000 0.5131 0.3733
6.04 0.0000 0.5956 0.3621
6.06 0.0000 0.6653 0.3475
6.08 0.0000 0.7145 0.3327
6.10 0.0000 0.7387 0.3230
6.12 0.0000 0.7376 0.3248
6.14 0.0000 0.7156 0.3432
6.16 0.0000 0.6800 0.3806
6.18 0.0000 0.6403 0.4361
6.20 0.0001 0.6062 0.5057
6.22 0.0005 0.5869 0.5836
6.24 0.0014 0.5900 0.6637
6.26 0.0037 0.6207 0.7411
6.28 0.0095 0.6803 0.8125
6.30 0.0224 0.7661 0.8765
6.32 0.0491 0.8707 0.9330
6.34 0.0996 0.9837 0.9810
6.36 0.1877 1.0928 1.0176
6.38 0.3284 1.1864 1.0374
6.40 0.5343 1.2552 1.0346
6.42 0.8090 1.2941 1.0050
6.44 1.1421 1.3021 0.9492
6.46 1.5064 1.2822 0.8740
6.48 1.8624 1.2404 0.7904
6.50 2.1673 1.1840 0.7109
6.52 2.3873 1.1216 0.6463
6.54 2.5066 1.0616 0.6031
6.56 2.5286 1.0128 0.5834
6.58 2.4700 0.9832 0.5852
6.60 2.3510 0.9794 0.6044
6.62 2.1875 1.0046 0.6355
6.64 1.9884 1.0564 0.6738
6.66 1.7589 1.1257 0.7164
6.68 1.5054 1.1969 0.7632
6.70 1.2394 1.2511 0.8164
6.72 0.9766 1.2715 0.8795
6.74 0.7338 1.2489 0.9556
6.76 0.5248 1.1860 1.0456
6.78 0.3573 1.0971 1.1475
6.80 0.2327 1.0041 1.2568
6.82 0.1472 0.9295 1.3660
6.84 0.0949 0.8902 1.4657
6.86 0.0698 0.8927 1.5452
6.88 0.0687 0.9329 1.5949
6.90 0.0923 0.9980 1.6088
6.92 0.1471 1.0718 1.5878
6.94 0.2454 1.1394 1.5403
6.96 0.4046 1.1913 1.4804
6.98 0.6443 1.2258 1.4248
7.00 0.9803 1.2480 1.3882
7.02 1.4176 1.2669 1.3799
7.04 1.9420 1.2908 1.4017
7.06 2.5153 1.3233 1.4478
7.08 3.0759 1.3605 1.5069
7.10 3.5478 1.3921 1.5648
7.12 3.8563 1.4052 1.6091
7.14 3.9468 1.3898 1.6319
7.16 3.8006 1.3433 1.6307
7.18 3.4412 1.2718 1.6070
7.20 2.9282 1.1879 1.5630
7.22 2.3417 1.1057 1.5007
7.24 1.7610 1.0354 1.4215
7.26 1.2480 0.9804 1.3283
7.28 0.8378 0.9381 1.2261
7.30 0.5387 0.9025 1.1222
7.32 0.3398 0.8688 1.0232
7.34 0.2200 0.8356 0.9334
7.36 0.1569 0.8051 0.8537
7.38 0.1310 0.7818 0.7825
7.40 0.1282 0.7699 0.7180
7.42 0.1391 0.7713 0.6601
7.44 0.1580 0.7847 0.6107
7.46 0.1815 0.8057 0.5737
7.48 0.2073 0.8276 0.5540
7.50 0.2340 0.8436 0.5556
7.52 0.2602 0.8485 0.5815
7.54 0.2846 0.8407 0.6322
7.56 0.3062 0.8226 0.7058
7.58 0.3241 0.7999 0.7977
7.60 0.3381 0.7795 0.9011
7.62 0.3490 0.7674 1.0084
7.64 0.3579 0.7666 1.1122
7.66 0.3661 0.7770 1.2055
7.68 0.3748 0.7962 1.2830
7.70 0.3842 0.8211 1.3407
7.72 0.3939 0.8492 1.3768
7.74 0.4028 0.8792 1.3921
7.76 0.4093 0.9111 1.3893
7.78 0.4127 0.9467 1.3727
7.80 0.4131 0.9893 1.3470
7.82 0.4122 1.0430 1.3158
7.84 0.4140 1.1124 1.2816
7.86 0.4252 1.2007 1.2457
7.88 0.4556 1.3069 1.2091
7.90 0.5180 1.4251 1.1730
7.92 0.6270 1.5439 1.1390
7.94 0.7970 1.6489 1.1082
7.96 1.0380 1.7270 1.0807
7.98 1.3499 1.7709 1.0548
8.00 1.7192 1.7814 1.0283
8.02 2.1156 1.7665 0.9991
8.04 2.4951 1.7372 0.9675
8.06 2.8073 1.7029 0.9359
8.08 3.0062 1.6670 0.9090
8.10 3.0618 1.6267 0.8913
8.12 2.9682 1.5758 0.8864
8.14 2.7453 1.5085 0.8951
8.16 2.4337 1.4231 0.9163
8.18 2.0840 1.3231 0.9469
8.20 1.7449 1.2154 0.9835
8.22 1.4527 1.1082 1.0220
8.24 1.2269 1.0081 1.0586
8.26 1.0696 0.9197 1.0888
8.28 0.9706 0.8453 1.1075
8.30 0.9132 0.7854 1.1095
8.32 0.8799 0.7397 1.0912
8.34 0.8566 0.7069 1.0519
8.36 0.8342 0.6849 0.9948
8.38 0.8087 0.6715 0.9268
8.40 0.7798 0.6642 0.8563
8.42 0.7497 0.6611 0.7915
8.44 0.7208 0.6611 0.7381
8.46 0.6953 0.6633 0.6985
8.48 0.6738 0.6677 0.6722
8.50 0.6562 0.6741 0.6567
8.52 0.6415 0.6823 0.6485
8.54 0.6290 0.6920 0.6446
8.56 0.6182 0.7026 0.6428
8.58 0.6093 0.7134 0.6419
8.60 0.6029 0.7237 0.6418
8.62 0.5997 0.7330 0.6430
8.64 0.6002 0.7408 0.6462
8.66 0.6046 0.7468 0.6520
8.68 0.6127 0.7509 0.6604
8.70 0.6238 0.7532 0.6708
8.72 0.6371 0.7541 0.6825
8.74 0.6519 0.7537 0.6942
8.76 0.6672 0.7525 0.7050
8.78 0.6826 0.7509 0.7142
8.80 0.6975 0.7492 0.7214
8.82 0.7118 0.7475 0.7263
8.84 0.7255 0.7460 0.7287
8.86 0.7386 0.7447 0.7287
8.88 0.7514 0.7435 0.7261
8.90 0.7641 0.7422 0.7212
8.92 0.7771 0.7403 0.7144
8.94 0.7909 0.7378 0.7065
8.96 0.8054 0.7347 0.6986
8.98 0.8208 0.7313 0.6918
9.00 0.8366 0.7278 0.6869
9.02 0.8517 0.7249 0.6849
9.04 0.8645 0.7229 0.6860
9.06 0.8730 0.7218 0.6899
9.08 0.8750 0.7215 0.6960
9.10 0.8691 0.7217 0.7032
9.12 0.8551 0.7220 0.7106
9.14 0.8343 0.7220 0.7169
9.16 0.8098 0.7214 0.7213
9.18 0.7852 0.7200 0.7232
9.20 0.7650 0.7178 0.7223
9.22 0.7529 0.7153 0.7187
9.24 0.7518 0.7127 0.7128
9.26 0.7636 0.7106 0.7052
9.28 0.7881 0.7093 0.6969
9.30 0.8231 0.7088 0.6887
9.32 0.8644 0.7089 0.6814
9.34 0.9058 0.7091 0.6754
9.36 0.9409 0.7092 0.6703
9.38 0.9644 0.7088 0.6658
9.40 0.9735 0.7079 0.6613
9.42 0.9684 0.7067 0.6562
9.44 0.9517 0.7050 0.6505
9.46 0.9272 0.7024 0.6444
9.48 0.8981 0.6985 0.6385
9.50 0.8666 0.6928 0.6336
9.52 0.8332 0.6847 0.6304
9.54 0.7982 0.6741 0.6293
9.56 0.7611 0.6615 0.6298
9.58 0.7224 0.6474 0.6313
9.60 0.6826 0.6325 0.6322
9.62 0.6431 0.6175 0.6311
9.64 0.6052 0.6030 0.6269
9.66 0.5703 0.5891 0.6191
9.68 0.5396 0.5762 0.6084
9.70 0.5138 0.5642 0.5961
9.72 0.4931 0.5529 0.5840
9.74 0.4769 0.5420 0.5738
9.76 0.4642 0.5313 0.5671
9.78 0.4538 0.5206 0.5649
9.80 0.4445 0.5101 0.5674
9.82 0.4357 0.5002 0.5743
9.84 0.4271 0.4915 0.5846
9.86 0.4191 0.4845 0.5966
9.88 0.4123 0.4796 0.6085
9.90 0.4076 0.4766 0.6184
9.92 0.4058 0.4754 0.6250
9.94 0.4071 0.4753 0.6281
9.96 0.4107 0.4762 0.6279
9.98 0.4154 0.4780 0.6254
10.00 0.4191 0.4806 0.6214
10.02 0.4199 0.4844 0.6166
10.04 0.4166 0.4892 0.6116
10.06 0.4090 0.4946 0.6063
10.08 0.3978 0.5001 0.6007
10.10 0.3843 0.5048 0.5948
10.12 0.3702 0.5082 0.5883
10.14 0.3567 0.5104 0.5811
10.16 0.3448 0.5115 0.5730
10.18 0.3347 0.5122 0.5640
10.20 0.3268 0.5132 0.5543
10.22 0.3213 0.5151 0.5444
10.24 0.3188 0.5183 0.5348
10.26 0.3198 0.5229 0.5261
10.28 0.3250 0.5282 0.5184
10.30 0.3342 0.5337 0.5119
10.32 0.3472 0.5388 0.5065
10.34 0.3626 0.5427 0.5023
10.36 0.3789 0.5455 0.4996
10.38 0.3944 0.5472 0.4988
10.40 0.4071 0.5482 0.5006
10.42 0.4156 0.5490 0.5049
10.44 0.4188 0.5500 0.5117
```

Each is summed from zero, a row standing for 0.01 eV on either side, and the table gives the photon energy by which the area reaches each value. Areas are used since the mesh leaves spikes in the curve itself.

| Area under ε₂ from zero (eV) | Reached at rest by (eV) | At 300 K, pattern 1 (eV) | At 300 K, pattern 2 (eV) | Shift (meV) |
| --- | --- | --- | --- | --- |
| 0.01 | 6.378 | 5.896 | 5.841 | −510 ± 27 |
| 0.03 | 6.417 | 5.986 | 5.914 | −467 ± 36 |
| 0.1 | 6.473 | 6.104 | 6.108 | −367 ± 2 |
| 0.3 | 6.561 | 6.374 | 6.396 | −176 ± 11 |
| 1 | 7.121 | 7.000 | 7.054 | −94 ± 27 |
| 3 | 9.161 | 9.024 | 9.165 | −67 ± 70 |

The area in each window, in eV, shows how the motion changes the absorption there.

| Window (eV) | At rest | At 300 K |
| --- | --- | --- |
| 5.0 to 5.5 | 0.0000 | 0.0010 ± 0.0005 |
| 5.5 to 6.0 | 0.0000 | 0.0478 ± 0.0137 |
| 6.0 to 6.5 | 0.1528 | 0.3774 ± 0.0459 |
| 6.5 to 7.0 | 0.5447 | 0.5366 ± 0.0051 |
| 7.0 to 7.5 | 0.7894 | 0.5611 ± 0.0313 |
| 7.5 to 8.0 | 0.2478 | 0.5453 ± 0.0116 |
| 8.0 to 8.5 | 0.7856 | 0.5094 ± 0.0418 |
| 8.5 to 9.0 | 0.3422 | 0.3549 ± 0.0124 |
| 9.0 to 9.5 | 0.4302 | 0.3502 ± 0.0066 |
| 9.5 to 10.0 | 0.2677 | 0.2904 ± 0.0138 |

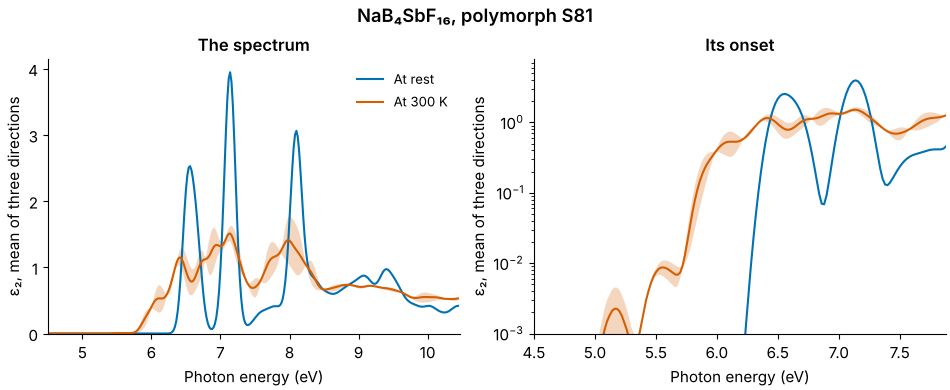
The imaginary part of the permittivity in a supercell of 132 atoms, at rest and displaced as at 300 K, on a linear and a logarithmic scale. The shading spans the two pairs of arrangements. Both curves have the same Gaussian smearing of 0.1 eV.

### Limits

The mesh's least gap at rest is 6.46 eV, against 6.45 eV at the wave vectors where the gap's shift is followed. A mesh this coarse can leave false peaks in either curve, and no finer one was tried.

The smallest areas can follow the smearing's tail and each arrangement's outermost levels, whose least gaps on the mesh are 5.06, 5.26, 5.50 and 5.50 eV. Those depend on the supercell's size, so these shifts aren't the gap's.

Electrons and holes don't interact, the gap is that of r²SCAN+rVV10, and spin–orbit coupling, thermal expansion and polar waves longer than the supercell are left out.

The bars are half the difference between two pairs of arrangements, and at least one in the last digit. They cover sampling alone, and two pairs can agree by chance.

The displacements are those of PET-MAD's harmonic phonons, and DFT's restoring work on them is 1.23 times the harmonic one.

### Wall time and hardware

VASP, r²SCAN+rVV10, self-consistent density and optical spectrum of a supercell of 132 atoms: a median of 41 min of wall time each (31 to 43 over 5 runs, to the nearest minute), on 60 virtual x86-64 CPUs of shared hosts, with one rank on each or on every other one
